# The electronic structure of K2TlAgHg2Sb6O18, state by state (part 1 of 2)

The nominal charges in K2TlAgHg2Sb6O18 are K +1, Tl +1, Ag +1, Hg +1, Sb +5 and O -2. A search with a learned interatomic potential found its low states, of which a few were chosen to stand for the rest. The states were relaxed in DFT (VASP 6.6.1, r²SCAN+rVV10, PAW, a cutoff of 600 eV, no spin-orbit coupling and no U), keeping their symmetry. They were picked by the potential's energies, as the lowest states of the close polymorphs and of some unlike ones, with samples of the orderings, so some low states are left out. The relaxations used a coarser k-mesh than the final energies and bands. A structure is given by its space group, its conventional cell in Å and degrees, and one atom of each site, with its Wyckoff position and fractional coordinates. Wave vectors and meshes refer to the primitive cell that was calculated, which isn't always the one printed. An atom's neighbours are those within 1.2 times the distance of its nearest, with each distance scaled by the two atoms' covalent radii, and any within the sum of those radii.

F1-1, one ordering of polymorph F1, has 60 atoms in the cell that was calculated.
Its relaxation, from the learned potential's structure, with the volume in Å³/atom, the pressure in GPa, the largest force in eV/Å and the energy in meV/atom above the last step's:
13.848 +3.31 0.197 +3.11
14.087 +0.13 0.040 +0.04
14.109 -0.09 0.051 +0.06
14.102 +0.01 0.019 0.00
Relaxed:
P1; a 7.378, b 10.383, c 12.744, α 114.0, β 106.7, γ 90.1
K 0.238 0.381 0.475
K 0.373 0.520 0.327
K 0.764 0.911 0.531
K 0.050 0.195 0.673
Tl 0.817 0.595 0.321
Tl 0.497 0.280 0.684
Ag 0.578 0.722 0.161
Ag 0.281 0.869 0.006
Hg 0.425 0.608 0.903
Hg 0.675 0.844 0.011
Hg 0.067 0.097 0.116
Hg 0.946 0.970 0.883
Sb 0.928 0.546 0.834
Sb 0.097 0.709 0.165
Sb 0.772 0.371 0.000
Sb 0.266 0.374 0.001
Sb 0.598 0.212 0.166
Sb 0.761 0.377 0.500
Sb 0.431 0.044 0.334
Sb 0.926 0.041 0.335
Sb 0.261 0.877 0.500
Sb 0.431 0.045 0.833
Sb 0.098 0.710 0.665
Sb 0.590 0.706 0.666
O 0.019 0.305 0.999
O 0.015 0.703 0.000
O 0.282 0.570 0.130
O 0.761 0.437 0.873
O 0.157 0.445 0.872
O 0.886 0.565 0.127
O 0.519 0.442 0.000
O 0.522 0.057 0.000
O 0.255 0.186 0.870
O 0.784 0.320 0.136
O 0.385 0.315 0.130
O 0.646 0.185 0.864
O 0.678 0.968 0.334
O 0.679 0.362 0.333
O 0.937 0.232 0.464
O 0.423 0.101 0.202
O 0.802 0.095 0.200
O 0.545 0.235 0.462
O 0.170 0.110 0.319
O 0.168 0.723 0.332
O 0.917 0.852 0.202
O 0.432 0.990 0.465
O 0.050 0.985 0.464
O 0.310 0.854 0.204
O 0.342 0.634 0.665
O 0.343 0.029 0.666
O 0.603 0.897 0.796
O 0.081 0.773 0.537
O 0.473 0.767 0.535
O 0.220 0.899 0.798
O 0.852 0.790 0.681
O 0.836 0.389 0.667
O 0.585 0.520 0.535
O 0.106 0.648 0.794
O 0.715 0.650 0.797
O 0.966 0.524 0.534
K has 6 O at 2.57–2.79 Å; Tl has 5 or 6 O at 2.52–3.00 Å (uncounted ones from 3.08); Ag has 6 O at 2.47–2.83 Å; Hg has 3 or 6 O at 2.38–2.91 Å (uncounted ones from 2.96); Sb has 6 O at 1.95–2.04 Å.
By those neighbours, the K polyhedra share corners with one another and form chains; no two Tl share an anion; the Ag polyhedra share corners with one another and form isolated groups; the Hg polyhedra share corners with one another and form isolated groups; the Sb polyhedra share corners with one another and form a three-dimensional network. All the bonds between cations and anions together form a three-dimensional network.

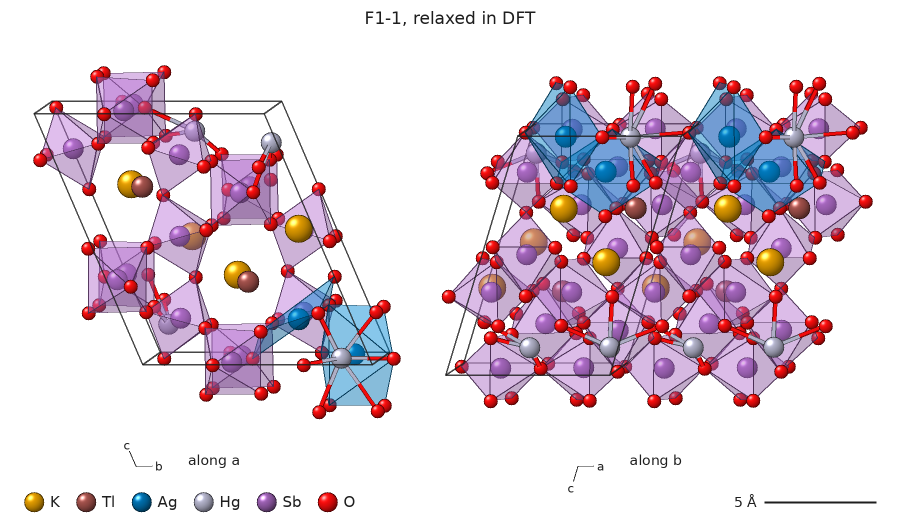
F1-1, relaxed in DFT, seen along a (left) and along b (right), with its conventional cell outlined. Polyhedra are drawn round Ag and Sb, and the bonds of K and Tl are left out.

Volume 14.10 Å³/atom. Energy 0.0 meV/atom above DFT's lowest, where the learned potential had 0.0 above its own lowest of these.
On the final k-mesh, 4×3×2, the largest force is 0.023 eV/Å.
The gap is 1.63 eV, and the smallest direct one 1.99 eV.
The valence top lies at k = (0.500, 0.333, 0.500) in the calculated cell's axes, and is, by the weights at the k-mesh's own edge, 42% O p, 25% Ag d, 20% Hg s, 5% Hg p and 4% Hg d. Its inverse masses along x, y and z are 1.38, 0.05 and 0.01 per electron mass.
The conduction bottom lies at k = (0.000, 0.000, 0.000) in the calculated cell's axes, and is, by the weights at the k-mesh's own edge, 46% Sb s, 28% O p, 13% O s and 3% Sb d. Its inverse masses along x, y and z are 1.93, 1.88 and 0.85 per electron mass.
The relaxation and the bands in r²SCAN+rVV10 took 10802 s on 16 CPU cores (AMD EPYC).
In our DFT code, on that code's own k-mesh, r²SCAN without rVV10 gives a gap of 1.72 eV and the hybrid with 22.4% exact exchange 3.20 eV. That share is 1/ε∞, with ε∞ = 4.47 from r²SCAN's linear response for this state. Adding the shift gives 3.11 eV.
The bands nearest the valence top, in eV from it:
Γ: -1.08 -0.97 -0.91 -0.89 -0.80 -0.69 -0.55 -0.45 1.62 2.09 2.35 3.23 3.39 3.51 3.77 3.99
X: -1.09 -1.04 -0.90 -0.86 -0.81 -0.76 -0.69 -0.27 1.90 2.20 2.41 2.62 3.26 3.46 3.60 4.07
Y: -1.03 -0.97 -0.92 -0.85 -0.81 -0.78 -0.50 0.00 2.08 2.58 2.86 3.01 3.26 3.39 3.59 3.67
Z: -1.13 -1.10 -0.90 -0.89 -0.82 -0.69 -0.57 -0.39 1.75 2.15 2.37 2.82 3.30 3.38 3.58 3.78
R_2: -1.11 -0.99 -0.95 -0.92 -0.83 -0.77 -0.45 0.00 2.03 2.64 2.75 3.32 3.41 3.45 3.75 3.78
T_2: -1.07 -0.96 -0.91 -0.83 -0.82 -0.77 -0.48 -0.02 2.11 2.59 2.83 3.00 3.30 3.36 3.59 3.67
U_2: -1.12 -1.03 -0.90 -0.85 -0.81 -0.72 -0.69 -0.33 1.88 2.32 2.41 2.59 3.16 3.48 3.57 4.05
V_2: -1.04 -0.95 -0.91 -0.87 -0.84 -0.78 -0.45 0.00 1.97 2.64 2.93 3.17 3.21 3.58 3.71 3.96
0.2 of the way from Γ to X: -1.09 -0.98 -0.91 -0.88 -0.81 -0.69 -0.57 -0.42 1.65 2.07 2.36 3.21 3.34 3.52 3.74 4.01
0.4 of the way from Γ to X: -1.11 -0.99 -0.91 -0.87 -0.82 -0.69 -0.62 -0.37 1.74 2.04 2.38 3.11 3.30 3.52 3.66 4.05
0.6 of the way from Γ to X: -1.16 -1.00 -0.90 -0.87 -0.81 -0.70 -0.67 -0.32 1.85 2.01 2.41 2.93 3.28 3.50 3.61 4.05
0.8 of the way from Γ to X: -1.15 -1.02 -0.90 -0.87 -0.80 -0.74 -0.69 -0.28 1.90 2.10 2.42 2.73 3.26 3.47 3.60 4.06
0.2 of the way from Y to Γ: -1.07 -0.96 -0.92 -0.86 -0.82 -0.77 -0.51 -0.04 2.07 2.47 2.67 3.17 3.32 3.43 3.54 3.78
0.4 of the way from Y to Γ: -1.10 -0.94 -0.91 -0.88 -0.83 -0.76 -0.53 -0.14 2.00 2.26 2.54 3.21 3.36 3.51 3.68 3.89
0.6 of the way from Y to Γ: -1.10 -0.94 -0.91 -0.86 -0.84 -0.74 -0.56 -0.27 1.82 2.15 2.44 3.23 3.36 3.51 3.83 3.90
0.8 of the way from Y to Γ: -1.08 -0.96 -0.91 -0.88 -0.81 -0.70 -0.56 -0.39 1.68 2.11 2.37 3.23 3.37 3.51 3.78 3.99
0.2 of the way from Γ to Z: -1.08 -0.97 -0.91 -0.89 -0.81 -0.69 -0.55 -0.44 1.64 2.09 2.35 3.21 3.38 3.46 3.77 3.96
0.4 of the way from Γ to Z: -1.10 -0.97 -0.90 -0.88 -0.83 -0.69 -0.56 -0.43 1.66 2.10 2.36 3.14 3.33 3.41 3.73 3.88
0.6 of the way from Γ to Z: -1.13 -0.99 -0.90 -0.87 -0.85 -0.69 -0.56 -0.41 1.70 2.12 2.36 3.00 3.31 3.40 3.66 3.82
0.8 of the way from Γ to Z: -1.14 -1.04 -0.90 -0.89 -0.83 -0.69 -0.57 -0.39 1.74 2.14 2.37 2.87 3.30 3.38 3.60 3.79
0.2 of the way from R_2 to Γ: -1.09 -0.99 -0.95 -0.91 -0.84 -0.77 -0.49 -0.02 2.04 2.57 2.65 3.30 3.38 3.46 3.71 3.86
0.4 of the way from R_2 to Γ: -1.07 -0.98 -0.94 -0.89 -0.84 -0.77 -0.57 -0.09 2.05 2.28 2.52 3.26 3.36 3.55 3.66 4.02
0.6 of the way from R_2 to Γ: -1.09 -0.98 -0.93 -0.87 -0.83 -0.75 -0.61 -0.20 1.93 2.08 2.43 3.25 3.35 3.58 3.68 4.11
0.8 of the way from R_2 to Γ: -1.09 -0.97 -0.92 -0.88 -0.81 -0.71 -0.60 -0.35 1.71 2.09 2.38 3.23 3.37 3.53 3.75 4.04
0.2 of the way from Γ to T_2: -1.08 -0.97 -0.91 -0.88 -0.80 -0.70 -0.56 -0.39 1.68 2.10 2.37 3.23 3.38 3.51 3.78 3.99
0.4 of the way from Γ to T_2: -1.10 -0.97 -0.89 -0.86 -0.82 -0.73 -0.55 -0.28 1.85 2.13 2.44 3.24 3.35 3.50 3.82 3.91
0.6 of the way from Γ to T_2: -1.10 -0.97 -0.91 -0.85 -0.82 -0.76 -0.52 -0.15 2.08 2.18 2.55 3.24 3.32 3.50 3.70 3.89
0.8 of the way from Γ to T_2: -1.09 -0.96 -0.92 -0.84 -0.81 -0.77 -0.49 -0.06 2.11 2.44 2.67 3.17 3.31 3.42 3.56 3.77
0.2 of the way from U_2 to Γ: -1.17 -1.00 -0.90 -0.86 -0.81 -0.71 -0.69 -0.34 1.87 2.27 2.33 2.77 3.17 3.48 3.57 4.05
0.4 of the way from U_2 to Γ: -1.15 -0.97 -0.90 -0.88 -0.81 -0.69 -0.66 -0.36 1.82 2.13 2.33 2.98 3.22 3.50 3.57 4.06
0.6 of the way from U_2 to Γ: -1.11 -0.95 -0.92 -0.88 -0.81 -0.69 -0.62 -0.39 1.73 2.09 2.34 3.14 3.27 3.54 3.62 4.06
0.8 of the way from U_2 to Γ: -1.09 -0.96 -0.92 -0.89 -0.80 -0.69 -0.57 -0.43 1.65 2.09 2.35 3.21 3.33 3.53 3.74 4.01
0.2 of the way from Γ to V_2: -1.09 -0.96 -0.91 -0.86 -0.81 -0.70 -0.54 -0.41 1.70 2.11 2.38 3.21 3.31 3.56 3.77 3.98
0.4 of the way from Γ to V_2: -1.09 -0.96 -0.90 -0.84 -0.81 -0.74 -0.52 -0.31 1.89 2.18 2.44 3.15 3.27 3.57 3.76 3.95
0.6 of the way from Γ to V_2: -1.09 -0.96 -0.91 -0.84 -0.81 -0.77 -0.49 -0.18 1.99 2.44 2.54 3.07 3.28 3.52 3.75 3.97
0.8 of the way from Γ to V_2: -1.05 -0.96 -0.91 -0.86 -0.83 -0.78 -0.46 -0.05 1.98 2.60 2.85 3.04 3.23 3.52 3.73 4.01
The density of states per eV and atom, smeared by 0.1 eV, against the energy in eV from the valence top. An orbital's share counts only what lies in the atoms' spheres. Energies with no states are left out. Columns: total, O p, K d, Ag d, Sb s, Sb p, Hg d.
-8.0: 0.05 0.02 0.00 0.00 0.01 0.00 0.00
-7.8: 0.05 0.02 0.00 0.00 0.01 0.01 0.00
-7.6: 0.09 0.03 0.00 0.00 0.01 0.01 0.01
-7.4: 0.25 0.05 0.00 0.00 0.02 0.02 0.09
-7.2: 0.24 0.03 0.00 0.00 0.01 0.01 0.13
-7.0: 0.24 0.09 0.00 0.00 0.01 0.04 0.04
-6.8: 0.47 0.15 0.00 0.00 0.01 0.06 0.14
-6.6: 0.55 0.14 0.00 0.00 0.01 0.05 0.23
-6.4: 0.48 0.13 0.00 0.00 0.01 0.05 0.19
-6.2: 0.55 0.15 0.00 0.00 0.01 0.05 0.22
-6.0: 0.72 0.19 0.00 0.01 0.01 0.06 0.31
-5.8: 0.73 0.19 0.00 0.00 0.01 0.05 0.32
-5.6: 0.77 0.20 0.00 0.00 0.00 0.06 0.33
-5.4: 0.71 0.20 0.00 0.00 0.00 0.05 0.26
-5.2: 0.61 0.20 0.00 0.00 0.01 0.05 0.16
-5.0: 0.53 0.21 0.00 0.00 0.01 0.05 0.10
-4.8: 0.54 0.23 0.00 0.00 0.00 0.05 0.08
-4.6: 0.52 0.22 0.00 0.01 0.00 0.04 0.07
-4.4: 0.40 0.19 0.00 0.01 0.00 0.03 0.04
-4.2: 0.35 0.17 0.00 0.01 0.00 0.02 0.03
-4.0: 0.36 0.18 0.00 0.01 0.00 0.02 0.02
-3.8: 0.43 0.22 0.00 0.02 0.00 0.02 0.02
-3.6: 0.52 0.28 0.00 0.02 0.00 0.02 0.01
-3.4: 0.54 0.30 0.00 0.03 0.00 0.02 0.01
-3.2: 0.54 0.30 0.00 0.04 0.00 0.02 0.01
-3.0: 0.70 0.38 0.00 0.08 0.00 0.01 0.01
-2.8: 1.00 0.56 0.00 0.13 0.00 0.02 0.02
-2.6: 1.11 0.62 0.00 0.16 0.00 0.02 0.02
-2.4: 1.07 0.60 0.00 0.16 0.00 0.01 0.02
-2.2: 1.07 0.64 0.00 0.12 0.00 0.01 0.02
-2.0: 1.19 0.73 0.00 0.13 0.00 0.01 0.02
-1.8: 1.05 0.68 0.00 0.08 0.00 0.01 0.02
-1.6: 1.03 0.71 0.00 0.04 0.00 0.00 0.02
-1.4: 0.76 0.53 0.00 0.03 0.00 0.00 0.02
-1.2: 0.65 0.45 0.00 0.03 0.00 0.00 0.01
-1.0: 0.46 0.25 0.00 0.09 0.00 0.00 0.00
-0.8: 0.48 0.23 0.00 0.14 0.00 0.00 0.00
-0.6: 0.16 0.07 0.00 0.03 0.00 0.00 0.00
-0.4: 0.08 0.03 0.00 0.01 0.00 0.00 0.00
-0.2: 0.08 0.03 0.00 0.02 0.00 0.00 0.00
0.0: 0.05 0.02 0.00 0.01 0.00 0.00 0.00
1.6: 0.01 0.00 0.00 0.00 0.00 0.00 0.00
1.8: 0.04 0.01 0.00 0.00 0.01 0.00 0.00
2.0: 0.11 0.02 0.00 0.00 0.01 0.00 0.00
2.2: 0.11 0.02 0.00 0.00 0.01 0.00 0.00
2.4: 0.08 0.02 0.00 0.00 0.01 0.00 0.00
2.6: 0.10 0.02 0.00 0.00 0.01 0.00 0.00
2.8: 0.08 0.02 0.00 0.00 0.02 0.00 0.00
3.0: 0.10 0.03 0.00 0.00 0.02 0.00 0.00
3.2: 0.14 0.03 0.00 0.00 0.02 0.00 0.00
3.4: 0.20 0.04 0.00 0.00 0.02 0.00 0.00
3.6: 0.17 0.04 0.00 0.00 0.03 0.00 0.00
3.8: 0.09 0.02 0.00 0.00 0.02 0.00 0.00
4.0: 0.13 0.03 0.00 0.00 0.02 0.00 0.00
4.2: 0.20 0.05 0.00 0.00 0.04 0.01 0.00
4.4: 0.22 0.05 0.00 0.00 0.04 0.01 0.00
4.6: 0.19 0.05 0.00 0.00 0.04 0.01 0.00
4.8: 0.27 0.08 0.00 0.00 0.06 0.02 0.00
5.0: 0.33 0.10 0.00 0.00 0.08 0.02 0.00
5.2: 0.37 0.12 0.00 0.00 0.09 0.02 0.00
5.4: 0.28 0.08 0.00 0.00 0.05 0.01 0.00
5.6: 0.27 0.05 0.01 0.00 0.03 0.01 0.00
5.8: 0.24 0.04 0.01 0.00 0.02 0.01 0.00
6.0: 0.20 0.03 0.01 0.00 0.01 0.00 0.00
6.2: 0.22 0.02 0.01 0.00 0.00 0.01 0.00
6.4: 0.12 0.01 0.01 0.00 0.00 0.00 0.00
6.6: 0.06 0.01 0.00 0.00 0.00 0.00 0.00
6.8: 0.13 0.01 0.01 0.00 0.00 0.01 0.00
7.0: 0.20 0.02 0.02 0.00 0.00 0.01 0.00
7.2: 0.20 0.02 0.02 0.00 0.00 0.02 0.00
7.4: 0.35 0.04 0.03 0.00 0.00 0.06 0.00
7.6: 0.43 0.06 0.04 0.00 0.00 0.08 0.00
7.8: 0.45 0.07 0.04 0.00 0.00 0.08 0.00
8.0: 0.41 0.05 0.04 0.00 0.00 0.08 0.00
8.2: 0.37 0.05 0.03 0.00 0.00 0.08 0.00
8.4: 0.39 0.05 0.04 0.00 0.00 0.08 0.00
8.6: 0.34 0.04 0.04 0.00 0.00 0.06 0.00
8.8: 0.35 0.05 0.04 0.00 0.00 0.07 0.00
9.0: 0.37 0.05 0.04 0.00 0.00 0.08 0.00
9.2: 0.35 0.05 0.03 0.00 0.00 0.08 0.00
9.4: 0.39 0.06 0.04 0.00 0.00 0.08 0.00
9.6: 0.41 0.06 0.04 0.00 0.00 0.09 0.00
9.8: 0.37 0.06 0.04 0.00 0.01 0.07 0.00
10.0: 0.32 0.05 0.04 0.00 0.01 0.05 0.00
10.2: 0.36 0.05 0.06 0.00 0.00 0.05 0.00
10.4: 0.45 0.07 0.10 0.00 0.00 0.07 0.00
10.6: 0.50 0.08 0.12 0.00 0.00 0.08 0.00
10.8: 0.53 0.08 0.12 0.00 0.00 0.09 0.00
11.0: 0.61 0.10 0.12 0.00 0.01 0.12 0.00
11.2: 0.60 0.09 0.13 0.00 0.00 0.11 0.00
11.4: 0.56 0.08 0.13 0.00 0.00 0.10 0.00
11.6: 0.61 0.09 0.16 0.00 0.00 0.10 0.00
11.8: 0.66 0.10 0.15 0.00 0.00 0.12 0.00
12.0: 0.63 0.10 0.11 0.00 0.00 0.12 0.00
12.2: 0.62 0.11 0.08 0.00 0.00 0.12 0.00
12.4: 0.56 0.09 0.06 0.00 0.00 0.09 0.00
12.6: 0.45 0.06 0.05 0.00 0.00 0.06 0.00
12.8: 0.42 0.05 0.05 0.00 0.00 0.04 0.00
13.0: 0.43 0.04 0.05 0.00 0.00 0.03 0.00
13.2: 0.43 0.04 0.05 0.00 0.00 0.03 0.00
13.4: 0.44 0.04 0.05 0.00 0.00 0.02 0.00
13.6: 0.39 0.03 0.04 0.00 0.00 0.02 0.00
13.8: 0.35 0.03 0.03 0.00 0.00 0.02 0.00
14.0: 0.30 0.03 0.02 0.00 0.00 0.01 0.00

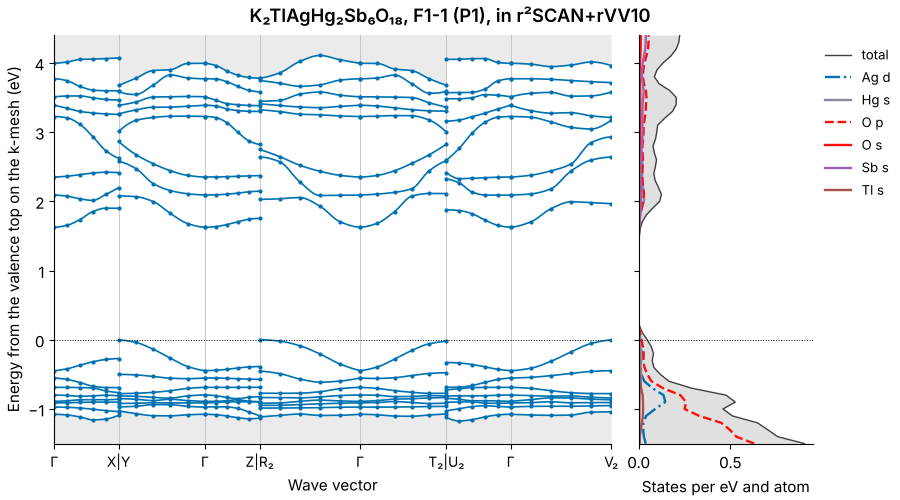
Bands and density of states of F1-1, in its cell of 60 atoms. The gap is 1.63 eV and indirect. The valence top lies at k = (0.50, 0.33, 0.50) in the calculated cell's axes with most weight on O p, and the conduction bottom at Γ with most on Sb s. Dots are calculated levels and lines join them in order of energy; only 16 bands round the valence top were kept, and any others lie in the grey areas.

F1-15, an ordered state, has 60 atoms in the cell that was calculated.
Its relaxation, from the learned potential's structure, with the volume in Å³/atom, the pressure in GPa, the largest force in eV/Å and the energy in meV/atom above the last step's:
13.860 +3.18 0.196 +3.12
14.079 +0.19 0.063 +0.10
14.122 -0.52 0.171 +0.28
14.098 +0.10 0.059 +0.03
14.099 +0.02 0.083 +0.02
14.103 0.00 0.019 0.00
Relaxed:
P1; a 7.356, b 10.421, c 12.721, α 114.2, β 106.4, γ 90.0
K 0.275 0.372 0.530
K 0.767 0.899 0.520
K 0.086 0.210 0.667
K 0.596 0.206 0.666
Tl 0.633 0.678 0.230
Tl 0.032 0.492 0.331
Ag 0.093 0.202 0.161
Ag 0.435 0.535 0.337
Hg 0.398 0.634 0.917
Hg 0.648 0.856 0.034
Hg 0.162 0.918 0.020
Hg 0.894 0.023 0.910
Sb 0.913 0.544 0.827
Sb 0.091 0.708 0.161
Sb 0.762 0.373 0.994
Sb 0.260 0.376 0.997
Sb 0.590 0.212 0.162
Sb 0.755 0.377 0.495
Sb 0.424 0.043 0.329
Sb 0.925 0.043 0.329
Sb 0.255 0.873 0.494
Sb 0.414 0.040 0.828
Sb 0.085 0.712 0.663
Sb 0.584 0.706 0.662
O 0.011 0.304 0.994
O 0.998 0.696 0.995
O 0.271 0.568 0.125
O 0.750 0.429 0.864
O 0.152 0.451 0.870
O 0.886 0.561 0.129
O 0.515 0.447 0.002
O 0.497 0.058 0.996
O 0.254 0.193 0.865
O 0.773 0.311 0.124
O 0.378 0.324 0.133
O 0.650 0.175 0.869
O 0.673 0.971 0.328
O 0.685 0.366 0.328
O 0.932 0.233 0.456
O 0.416 0.108 0.202
O 0.795 0.089 0.189
O 0.546 0.231 0.460
O 0.171 0.115 0.325
O 0.181 0.722 0.327
O 0.912 0.849 0.202
O 0.430 0.981 0.456
O 0.046 0.985 0.460
O 0.297 0.856 0.189
O 0.334 0.642 0.664
O 0.340 0.028 0.661
O 0.592 0.897 0.792
O 0.073 0.763 0.525
O 0.468 0.764 0.529
O 0.197 0.904 0.790
O 0.835 0.779 0.665
O 0.840 0.389 0.662
O 0.571 0.516 0.527
O 0.093 0.654 0.794
O 0.697 0.642 0.789
O 0.970 0.519 0.534
K has 6 O at 2.56–2.77 Å; Tl has 5 or 6 O at 2.58–2.91 Å; Ag has 6 O at 2.44–2.79 Å; Hg has 3 O at 2.33–2.71 Å; Sb has 6 O at 1.95–2.06 Å.
By those neighbours, the K polyhedra share corners with one another and form chains; the Tl polyhedra share corners with one another and form isolated groups; the Ag polyhedra share corners with one another and form isolated groups; no two Hg share an anion; the Sb polyhedra share corners with one another and form a three-dimensional network. All the bonds between cations and anions together form a three-dimensional network.

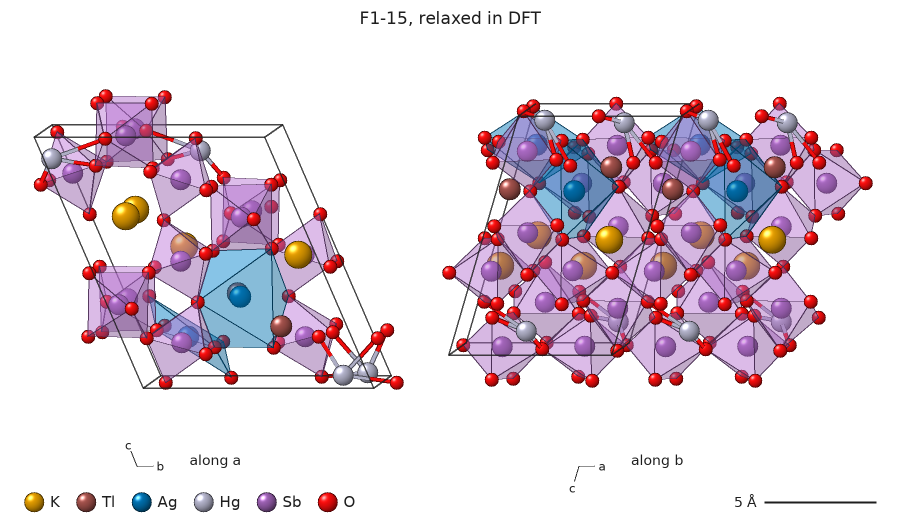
F1-15, relaxed in DFT, seen along a (left) and along b (right), with its conventional cell outlined. Polyhedra are drawn round Ag and Sb, and the bonds of K and Tl are left out.

Volume 14.10 Å³/atom. Energy +2.1 meV/atom above DFT's lowest, where the learned potential had +1.7 above its own lowest of these.
On the final k-mesh, 4×3×2, the largest force is 0.031 eV/Å.
The gap is 1.77 eV, and the smallest direct one 1.97 eV.
The valence top lies at k = (0.500, 0.333, 0.000) in the calculated cell's axes, and is, by the weights at the k-mesh's own edge, 44% O p, 21% Ag d, 16% Hg s, 7% Tl s and 4% Hg p. Its inverse masses along x, y and z are 0.68, 0.30 and 0.08 per electron mass.
The conduction bottom lies at k = (0.000, 0.000, 0.000) in the calculated cell's axes, and is, by the weights at the k-mesh's own edge, 45% Sb s, 28% O p and 14% O s. Its inverse masses along x, y and z are 2.03, 1.78 and 1.47 per electron mass.
The relaxation and the bands in r²SCAN+rVV10 took 16665 s on 16 CPU cores (AMD EPYC).
In our DFT code, on that code's own k-mesh, r²SCAN without rVV10 gives a gap of 1.81 eV and the hybrid with 22.4% exact exchange 3.32 eV. That share is 1/ε∞, with ε∞ = 4.47 from r²SCAN's linear response for F1-1, since this one's own ε∞ wasn't calculated. Adding the shift gives 3.27 eV.
The density of states per eV and atom, smeared by 0.1 eV, against the energy in eV from the valence top. An orbital's share counts only what lies in the atoms' spheres. Energies with no states are left out. Columns: total, O p, Ag d, Sb s, Sb p, Hg d.
-8.0: 0.03 0.01 0.00 0.01 0.00 0.00
-7.8: 0.05 0.02 0.00 0.01 0.00 0.00
-7.6: 0.04 0.02 0.00 0.01 0.00 0.00
-7.4: 0.09 0.04 0.00 0.02 0.01 0.00
-7.2: 0.17 0.05 0.00 0.02 0.01 0.04
-7.0: 0.29 0.05 0.00 0.01 0.01 0.15
-6.8: 0.25 0.09 0.00 0.01 0.04 0.05
-6.6: 0.37 0.15 0.00 0.01 0.06 0.07
-6.4: 0.47 0.15 0.00 0.01 0.06 0.15
-6.2: 0.50 0.13 0.00 0.01 0.04 0.21
-6.0: 0.48 0.14 0.00 0.01 0.05 0.17
-5.8: 0.65 0.19 0.00 0.01 0.06 0.24
-5.6: 0.70 0.20 0.00 0.01 0.06 0.26
-5.4: 0.75 0.20 0.00 0.01 0.05 0.31
-5.2: 0.76 0.19 0.00 0.01 0.05 0.32
-5.0: 0.72 0.20 0.00 0.01 0.05 0.28
-4.8: 0.63 0.22 0.00 0.01 0.05 0.17
-4.6: 0.59 0.22 0.00 0.01 0.05 0.14
-4.4: 0.50 0.20 0.00 0.00 0.04 0.10
-4.2: 0.45 0.20 0.01 0.00 0.03 0.05
-4.0: 0.34 0.17 0.01 0.00 0.02 0.03
-3.8: 0.36 0.18 0.01 0.00 0.02 0.02
-3.6: 0.45 0.24 0.02 0.00 0.02 0.02
-3.4: 0.54 0.30 0.02 0.00 0.02 0.02
-3.2: 0.53 0.29 0.02 0.00 0.02 0.01
-3.0: 0.55 0.31 0.04 0.00 0.01 0.01
-2.8: 0.70 0.39 0.07 0.00 0.01 0.01
-2.6: 0.99 0.56 0.11 0.00 0.01 0.01
-2.4: 1.09 0.63 0.14 0.00 0.01 0.02
-2.2: 1.10 0.62 0.15 0.00 0.01 0.02
-2.0: 1.15 0.66 0.17 0.00 0.01 0.02
-1.8: 1.11 0.68 0.13 0.00 0.01 0.02
-1.6: 1.05 0.69 0.09 0.00 0.01 0.02
-1.4: 1.03 0.71 0.05 0.00 0.00 0.02
-1.2: 0.76 0.54 0.03 0.00 0.00 0.02
-1.0: 0.56 0.39 0.02 0.00 0.00 0.01
-0.8: 0.39 0.22 0.06 0.00 0.00 0.00
-0.6: 0.48 0.21 0.16 0.00 0.00 0.00
-0.4: 0.30 0.13 0.07 0.00 0.00 0.01
-0.2: 0.14 0.05 0.02 0.00 0.00 0.00
0.0: 0.07 0.03 0.01 0.00 0.00 0.00
1.8: 0.01 0.00 0.00 0.00 0.00 0.00
2.0: 0.02 0.01 0.00 0.01 0.00 0.00
2.2: 0.06 0.01 0.00 0.01 0.00 0.00
2.4: 0.10 0.02 0.00 0.01 0.00 0.00
2.6: 0.15 0.03 0.00 0.01 0.00 0.00
2.8: 0.10 0.02 0.00 0.01 0.00 0.00
3.0: 0.11 0.02 0.00 0.01 0.00 0.00
3.2: 0.15 0.03 0.00 0.02 0.00 0.00
3.4: 0.13 0.03 0.00 0.02 0.00 0.00
3.6: 0.12 0.04 0.00 0.03 0.00 0.00
3.8: 0.14 0.03 0.00 0.02 0.00 0.00
4.0: 0.15 0.03 0.00 0.02 0.00 0.00
4.2: 0.15 0.03 0.00 0.02 0.00 0.00
4.4: 0.19 0.05 0.00 0.03 0.01 0.00
4.6: 0.21 0.05 0.00 0.04 0.01 0.00
4.8: 0.20 0.05 0.00 0.04 0.01 0.00
5.0: 0.30 0.08 0.00 0.06 0.02 0.00
5.2: 0.36 0.11 0.00 0.08 0.02 0.00
5.4: 0.40 0.12 0.00 0.09 0.02 0.00
5.6: 0.28 0.07 0.00 0.05 0.01 0.00
5.8: 0.22 0.04 0.00 0.02 0.01 0.00
6.0: 0.20 0.03 0.00 0.01 0.00 0.00
6.2: 0.16 0.02 0.00 0.01 0.00 0.00
6.4: 0.16 0.02 0.00 0.00 0.00 0.00
6.6: 0.13 0.01 0.00 0.00 0.00 0.00
6.8: 0.12 0.01 0.00 0.00 0.00 0.00
7.0: 0.21 0.02 0.00 0.00 0.01 0.00
7.2: 0.21 0.02 0.00 0.00 0.01 0.00
7.4: 0.27 0.03 0.00 0.00 0.03 0.00
7.6: 0.38 0.05 0.00 0.00 0.06 0.00
7.8: 0.45 0.06 0.00 0.00 0.08 0.00
8.0: 0.42 0.06 0.00 0.00 0.08 0.00
8.2: 0.40 0.05 0.00 0.00 0.08 0.00
8.4: 0.36 0.04 0.00 0.00 0.07 0.00
8.6: 0.37 0.05 0.00 0.00 0.08 0.00
8.8: 0.38 0.05 0.00 0.00 0.07 0.00
9.0: 0.33 0.04 0.00 0.00 0.06 0.00
9.2: 0.35 0.05 0.00 0.00 0.07 0.00
9.4: 0.33 0.05 0.00 0.00 0.08 0.00
9.6: 0.32 0.05 0.00 0.00 0.07 0.00
9.8: 0.32 0.05 0.00 0.00 0.07 0.00
10.0: 0.31 0.05 0.00 0.00 0.07 0.00
10.2: 0.22 0.04 0.00 0.00 0.04 0.00
10.4: 0.23 0.04 0.00 0.00 0.04 0.00
10.6: 0.26 0.04 0.00 0.00 0.04 0.00

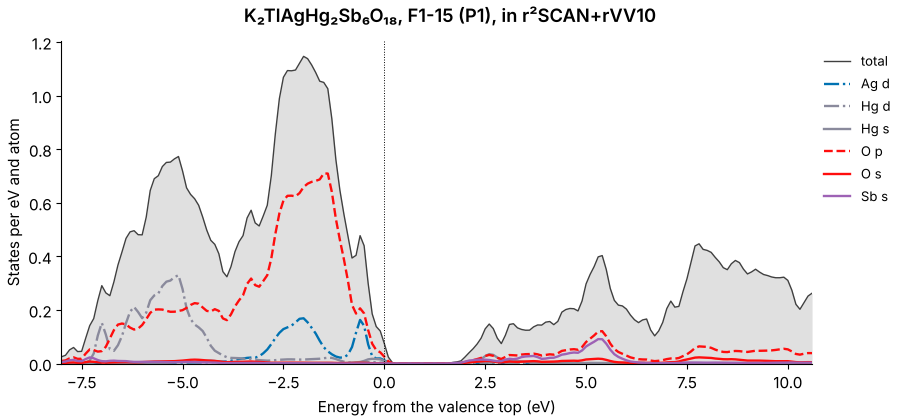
Density of states of F1-15, smeared by 0.1 eV. The gap on the k-mesh is 1.77 eV. The valence top has most weight on O p, and the conduction bottom on Sb s. No bands along a path were calculated for this cell of 60 atoms.

F1-26, an ordering of polymorph F1, has 60 atoms in the cell that was calculated.
Its relaxation, from the learned potential's structure, with the volume in Å³/atom, the pressure in GPa, the largest force in eV/Å and the energy in meV/atom above the last step's:
13.824 +3.86 1.686 +55.81
13.823 +3.77 1.591 +48.06
13.824 +3.43 1.698 +37.02
13.823 +3.36 1.630 +28.31
13.856 +2.72 1.283 +19.26
13.898 +2.21 1.022 +11.59
13.929 +1.62 0.659 +7.02
13.970 +0.90 0.501 +3.13
14.018 +0.70 0.394 +1.44
14.063 +0.14 0.644 +1.05
14.112 -0.19 0.483 +1.04
14.125 -0.26 0.460 +0.64
14.106 -0.07 0.312 +0.50
14.089 -0.01 0.382 +0.74
14.099 -0.14 0.169 +0.17
14.086 +0.10 0.341 +0.50
14.094 -0.05 0.122 +0.15
14.094 -0.03 0.097 +0.15
14.092 +0.01 0.036 0.00
Relaxed:
P1; a 7.363, b 10.400, c 12.742, α 65.9, β 73.3, γ 90.0
K 0.753 0.621 0.489
K 0.619 0.481 0.328
K 0.119 0.441 0.328
K 0.253 0.139 0.489
Tl 0.040 0.826 0.695
Tl 0.541 0.727 0.696
Ag 0.240 0.127 0.001
Ag 0.736 0.121 0.001
Hg 0.432 0.242 0.119
Hg 0.552 0.365 0.881
Hg 0.933 0.889 0.119
Hg 0.051 0.004 0.881
Sb 0.068 0.457 0.836
Sb 0.903 0.292 0.167
Sb 0.232 0.625 0.002
Sb 0.732 0.622 0.002
Sb 0.403 0.790 0.167
Sb 0.239 0.625 0.501
Sb 0.571 0.955 0.337
Sb 0.071 0.957 0.337
Sb 0.739 0.123 0.501
Sb 0.568 0.956 0.836
Sb 0.906 0.291 0.667
Sb 0.406 0.292 0.667
O 0.983 0.692 0.000
O 0.983 0.299 0.001
O 0.718 0.430 0.131
O 0.245 0.564 0.871
O 0.855 0.568 0.865
O 0.119 0.432 0.129
O 0.484 0.558 0.998
O 0.482 0.949 0.001
O 0.745 0.815 0.872
O 0.219 0.688 0.132
O 0.618 0.687 0.129
O 0.355 0.815 0.866
O 0.328 0.038 0.325
O 0.325 0.638 0.335
O 0.064 0.769 0.468
O 0.581 0.898 0.205
O 0.191 0.898 0.206
O 0.454 0.767 0.466
O 0.828 0.887 0.325
O 0.826 0.276 0.334
O 0.081 0.146 0.204
O 0.564 0.012 0.468
O 0.954 0.017 0.466
O 0.692 0.145 0.206
O 0.651 0.363 0.676
O 0.658 0.973 0.669
O 0.395 0.103 0.798
O 0.915 0.233 0.537
O 0.532 0.236 0.536
O 0.782 0.102 0.799
O 0.151 0.210 0.677
O 0.158 0.608 0.669
O 0.415 0.479 0.537
O 0.895 0.350 0.797
O 0.283 0.349 0.799
O 0.032 0.477 0.536
K has 6 O at 2.56–2.73 Å; Tl has 4 O at 2.55–3.05 Å; Ag has 6 O at 2.57–2.66 Å; Hg has 4 or 5 O at 2.48–2.98 Å (uncounted ones from 2.99); Sb has 6 O at 1.96–2.01 Å.
By those neighbours, the K polyhedra share corners with one another and form chains; no two Tl share an anion; the Ag polyhedra share corners with one another and form chains; the Hg polyhedra share corners with one another and form isolated groups; the Sb polyhedra share corners with one another and form a three-dimensional network. All the bonds between cations and anions together form a three-dimensional network.

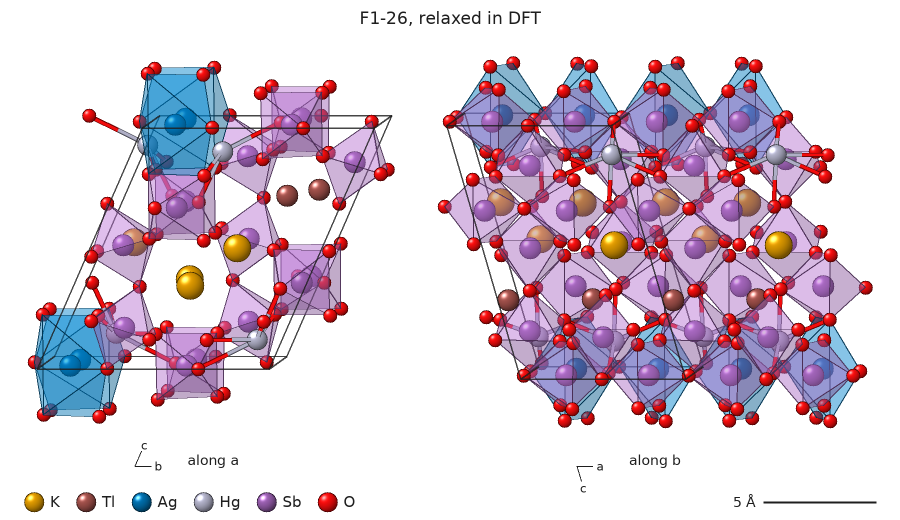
F1-26, relaxed in DFT, seen along a (left) and along b (right), with its conventional cell outlined. Polyhedra are drawn round Ag and Sb, and the bonds of K and Tl are left out.

Volume 14.09 Å³/atom. Energy +1.1 meV/atom above DFT's lowest, where the learned potential had +2.0 above its own lowest of these.
On the final k-mesh, 4×3×2, the largest force is 0.042 eV/Å.
The gap is 1.50 eV, and the smallest direct one 1.63 eV.
The valence top lies at k = (-0.250, 0.333, 0.000) in the calculated cell's axes, and is, by the weights at the k-mesh's own edge, 41% O p, 27% Ag d, 18% Hg s and 3% Hg d. Its inverse masses along x, y and z are 0.53, 0.33 and 0.04 per electron mass.
The conduction bottom lies at k = (0.000, 0.000, 0.500) in the calculated cell's axes, and is, by the weights at the k-mesh's own edge, 28% Hg s, 26% O p, 19% Sb s and 14% O s. Its inverse masses along x, y and z are 2.11, 0.13 and 0.81 per electron mass.
The relaxation and the bands in r²SCAN+rVV10 took 9055 s on 16 CPU cores (AMD EPYC), not counting earlier runs of it.
In our DFT code, on that code's own k-mesh, r²SCAN without rVV10 gives a gap of 1.51 eV and the hybrid with 22.4% exact exchange 2.97 eV. That share is 1/ε∞, with ε∞ = 4.47 from r²SCAN's linear response for F1-1, since this one's own ε∞ wasn't calculated. Adding the shift gives 2.96 eV.
The density of states per eV and atom, smeared by 0.1 eV, against the energy in eV from the valence top. An orbital's share counts only what lies in the atoms' spheres. Energies with no states are left out. Columns: total, Hg s, Hg d, Ag d, Sb s, Sb p, O p.
-8.0: 0.03 0.00 0.00 0.00 0.01 0.00 0.01
-7.8: 0.06 0.00 0.00 0.00 0.01 0.01 0.02
-7.6: 0.04 0.00 0.00 0.00 0.01 0.01 0.02
-7.4: 0.19 0.00 0.04 0.00 0.03 0.02 0.06
-7.2: 0.31 0.01 0.18 0.00 0.01 0.01 0.04
-7.0: 0.21 0.00 0.05 0.00 0.01 0.03 0.07
-6.8: 0.39 0.00 0.11 0.00 0.01 0.05 0.13
-6.6: 0.63 0.00 0.28 0.01 0.01 0.06 0.15
-6.4: 0.48 0.00 0.17 0.00 0.01 0.05 0.14
-6.2: 0.52 0.00 0.21 0.00 0.01 0.04 0.14
-6.0: 0.72 0.00 0.32 0.01 0.01 0.05 0.18
-5.8: 0.72 0.00 0.35 0.00 0.01 0.05 0.17
-5.6: 0.72 0.01 0.30 0.00 0.00 0.06 0.19
-5.4: 0.78 0.01 0.32 0.00 0.00 0.05 0.20
-5.2: 0.54 0.01 0.14 0.00 0.01 0.04 0.18
-5.0: 0.60 0.01 0.10 0.00 0.01 0.05 0.24
-4.8: 0.53 0.01 0.06 0.00 0.01 0.05 0.23
-4.6: 0.46 0.01 0.05 0.00 0.00 0.04 0.20
-4.4: 0.42 0.01 0.04 0.01 0.00 0.03 0.19
-4.2: 0.42 0.01 0.03 0.01 0.00 0.03 0.20
-4.0: 0.31 0.00 0.02 0.01 0.00 0.01 0.16
-3.8: 0.45 0.01 0.02 0.02 0.00 0.02 0.23
-3.6: 0.45 0.00 0.01 0.02 0.00 0.02 0.25
-3.4: 0.51 0.00 0.01 0.02 0.00 0.02 0.29
-3.2: 0.52 0.00 0.01 0.02 0.00 0.02 0.30
-3.0: 0.63 0.00 0.01 0.06 0.00 0.01 0.36
-2.8: 0.88 0.00 0.01 0.10 0.00 0.01 0.50
-2.6: 1.12 0.00 0.02 0.15 0.00 0.02 0.63
-2.4: 1.13 0.00 0.01 0.15 0.00 0.01 0.64
-2.2: 1.07 0.00 0.02 0.14 0.00 0.01 0.63
-2.0: 1.18 0.00 0.02 0.15 0.00 0.01 0.70
-1.8: 1.10 0.00 0.02 0.10 0.00 0.01 0.69
-1.6: 0.98 0.00 0.02 0.06 0.00 0.00 0.66
-1.4: 0.88 0.00 0.02 0.03 0.00 0.00 0.62
-1.2: 0.64 0.00 0.01 0.02 0.00 0.00 0.45
-1.0: 0.55 0.00 0.00 0.05 0.00 0.00 0.34
-0.8: 0.51 0.00 0.00 0.16 0.00 0.00 0.25
-0.6: 0.22 0.01 0.00 0.06 0.00 0.00 0.10
-0.4: 0.04 0.00 0.00 0.01 0.00 0.00 0.02
-0.2: 0.08 0.01 0.00 0.02 0.00 0.00 0.03
0.0: 0.12 0.02 0.00 0.03 0.00 0.00 0.04
0.2: 0.01 0.00 0.00 0.00 0.00 0.00 0.00
1.4: 0.01 0.00 0.00 0.00 0.00 0.00 0.00
1.6: 0.03 0.01 0.00 0.00 0.00 0.00 0.01
1.8: 0.06 0.01 0.00 0.00 0.01 0.00 0.01
2.0: 0.04 0.01 0.00 0.00 0.01 0.00 0.01
2.2: 0.07 0.02 0.00 0.00 0.01 0.00 0.02
2.4: 0.18 0.05 0.00 0.00 0.01 0.00 0.04
2.6: 0.06 0.01 0.00 0.00 0.01 0.00 0.01
2.8: 0.06 0.00 0.00 0.00 0.02 0.00 0.02
3.0: 0.10 0.00 0.00 0.00 0.03 0.00 0.03
3.2: 0.07 0.00 0.00 0.00 0.02 0.00 0.02
3.4: 0.14 0.00 0.00 0.00 0.02 0.00 0.03
3.6: 0.19 0.01 0.00 0.00 0.02 0.00 0.04
3.8: 0.15 0.00 0.00 0.00 0.02 0.00 0.03
4.0: 0.14 0.00 0.00 0.00 0.02 0.00 0.03
4.2: 0.16 0.00 0.00 0.00 0.03 0.01 0.04
4.4: 0.19 0.00 0.00 0.00 0.04 0.01 0.05
4.6: 0.21 0.00 0.00 0.00 0.04 0.01 0.06
4.8: 0.25 0.00 0.00 0.00 0.05 0.01 0.07
5.0: 0.35 0.00 0.00 0.00 0.08 0.02 0.10
5.2: 0.40 0.00 0.00 0.00 0.09 0.02 0.12
5.4: 0.34 0.00 0.00 0.00 0.07 0.02 0.09
5.6: 0.25 0.00 0.00 0.00 0.03 0.01 0.05
5.8: 0.22 0.00 0.00 0.00 0.02 0.01 0.04
6.0: 0.26 0.00 0.00 0.00 0.01 0.01 0.03
6.2: 0.14 0.00 0.00 0.00 0.00 0.00 0.02
6.4: 0.11 0.00 0.00 0.00 0.00 0.00 0.01
6.6: 0.13 0.00 0.00 0.00 0.00 0.00 0.01
6.8: 0.19 0.00 0.00 0.00 0.00 0.01 0.02
7.0: 0.19 0.00 0.00 0.00 0.00 0.01 0.02
7.2: 0.23 0.00 0.00 0.00 0.00 0.02 0.02
7.4: 0.33 0.00 0.00 0.00 0.00 0.05 0.04
7.6: 0.36 0.00 0.00 0.00 0.00 0.06 0.05
7.8: 0.47 0.00 0.00 0.00 0.00 0.09 0.07
8.0: 0.45 0.00 0.00 0.00 0.00 0.09 0.06
8.2: 0.36 0.00 0.00 0.00 0.00 0.08 0.05
8.4: 0.35 0.00 0.00 0.00 0.00 0.07 0.04
8.6: 0.34 0.00 0.00 0.00 0.00 0.07 0.04
8.8: 0.31 0.00 0.00 0.00 0.00 0.06 0.04
9.0: 0.29 0.00 0.00 0.00 0.00 0.07 0.04
9.2: 0.35 0.00 0.00 0.00 0.00 0.09 0.05
9.4: 0.33 0.00 0.00 0.00 0.00 0.08 0.05
9.6: 0.38 0.00 0.00 0.00 0.00 0.08 0.06
9.8: 0.36 0.00 0.00 0.00 0.00 0.07 0.06
10.0: 0.33 0.00 0.00 0.00 0.00 0.06 0.05
10.2: 0.30 0.00 0.00 0.00 0.01 0.05 0.05

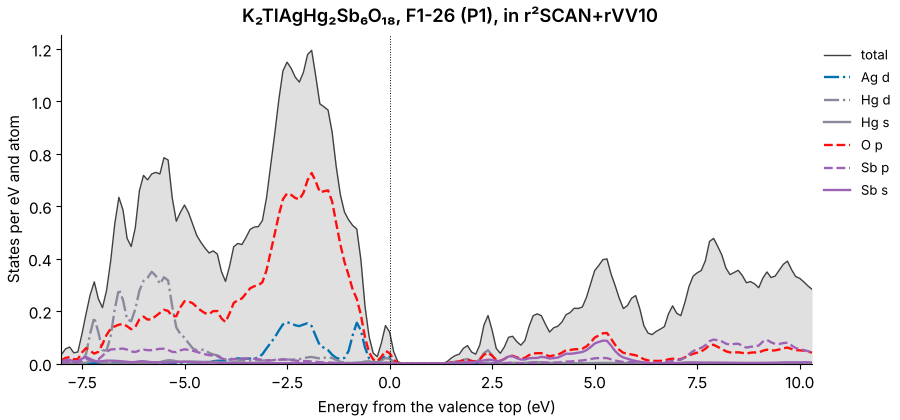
Density of states of F1-26, smeared by 0.1 eV. The gap on the k-mesh is 1.50 eV. The valence top has most weight on O p, and the conduction bottom on Hg s. No bands along a path were calculated for this cell of 60 atoms.

F1-3, an ordered state, has 60 atoms in the cell that was calculated.
Its relaxation, from the learned potential's structure, with the volume in Å³/atom, the pressure in GPa, the largest force in eV/Å and the energy in meV/atom above the last step's:
13.864 +3.20 0.180 +3.11
14.053 +0.60 0.071 +0.17
14.128 -0.33 0.197 +0.38
14.112 -0.09 0.141 +0.12
14.112 -0.11 0.141 +0.12
14.102 +0.04 0.092 +0.02
14.106 +0.12 0.130 +0.08
14.106 +0.13 0.131 +0.03
14.114 -0.04 0.047 +0.03
14.109 -0.02 0.097 +0.06
14.106 0.00 0.038 0.00
Relaxed:
Cc; a 23.226, b 10.439, c 7.344, α 90.0, β 108.1, γ 90.0
K 4a 0.864 0.765 0.732
K 4a 0.790 0.013 0.929
Tl 4a 0.962 0.544 0.701
Ag 4a 0.043 0.244 0.412
Hg 4a 0.671 0.698 0.592
Hg 4a 0.112 0.033 0.338
Sb 4a 0.710 0.748 0.075
Sb 4a 0.043 0.251 0.899
Sb 4a 0.625 0.002 0.226
Sb 4a 0.876 0.750 0.236
Sb 4a 0.959 0.999 0.567
Sb 4a 0.793 0.497 0.906
O 4a 0.625 0.069 0.975
O 4a 0.626 0.681 0.984
O 4a 0.058 0.375 0.712
O 4a 0.691 0.881 0.236
O 4a 0.689 0.864 0.837
O 4a 0.060 0.377 0.108
O 4a 0.961 0.075 0.321
O 4a 0.960 0.683 0.318
O 4a 0.895 0.878 0.063
O 4a 0.025 0.874 0.576
O 4a 0.029 0.883 0.194
O 4a 0.894 0.877 0.447
O 4a 0.791 0.570 0.656
O 4a 0.793 0.179 0.651
O 4a 0.728 0.377 0.397
O 4a 0.859 0.373 0.918
O 4a 0.860 0.380 0.527
O 4a 0.728 0.372 0.790
K has 6 O at 2.55–2.73 Å; Tl has 5 O at 2.53–2.90 Å; Ag has 6 O at 2.52–2.77 Å; Hg has 3 O at 2.36–2.69 Å; Sb has 6 O at 1.95–2.05 Å.
By those neighbours, the K polyhedra share corners with one another and form chains; no two Tl share an anion; no two Ag share an anion; no two Hg share an anion; the Sb polyhedra share corners with one another and form a three-dimensional network. All the bonds between cations and anions together form a three-dimensional network.

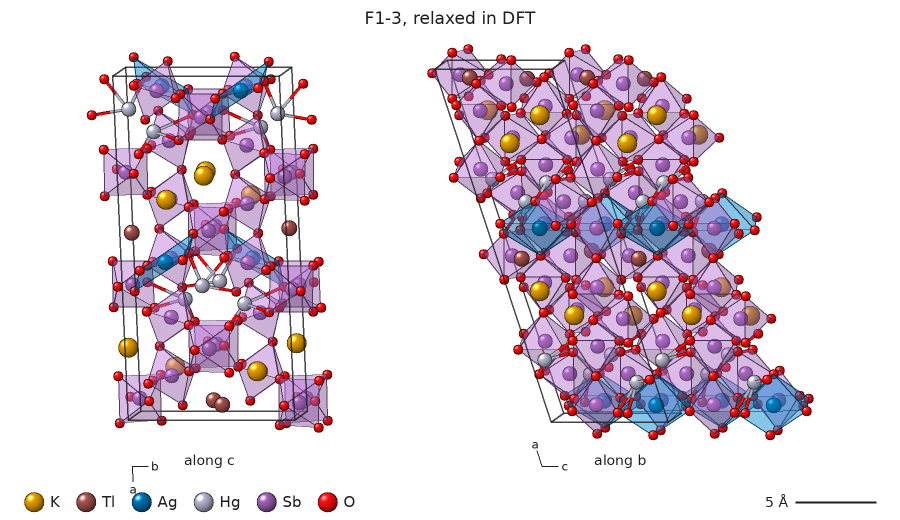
F1-3, relaxed in DFT, seen along c (left) and along b (right), with its conventional cell outlined. Polyhedra are drawn round Ag and Sb, and the bonds of K and Tl are left out.

Volume 14.11 Å³/atom. Energy +1.1 meV/atom above DFT's lowest, where the learned potential had +0.6 above its own lowest of these.
On the final k-mesh, 4×3×2, the largest force is 0.017 eV/Å.
The gap is 1.78 eV, and direct to within 0.005 eV.
The valence top lies at k = (0.250, 0.000, 0.000) in the calculated cell's axes, and is, by the weights at the k-mesh's own edge, 42% O p, 21% Ag d, 16% Hg s, 8% Tl s and 5% Hg p. Its inverse masses along x, y and z are 0.32, 0.41 and 0.30 per electron mass.
The conduction bottom lies at k = (0.000, 0.000, 0.000) in the calculated cell's axes, and is, by the weights at the k-mesh's own edge, 46% Sb s, 28% O p and 13% O s. Its inverse masses along x, y and z are 2.15, 1.58 and 1.33 per electron mass.
The relaxation and the bands in r²SCAN+rVV10 took 13547 s on 16 CPU cores (AMD EPYC), not counting earlier runs of it.
In our DFT code, on that code's own k-mesh, r²SCAN without rVV10 gives a gap of 1.80 eV and the hybrid with 22.4% exact exchange 3.29 eV. That share is 1/ε∞, with ε∞ = 4.47 from r²SCAN's linear response for F1-1, since this one's own ε∞ wasn't calculated. Adding the shift gives 3.27 eV.
The density of states per eV and atom, smeared by 0.1 eV, against the energy in eV from the valence top. An orbital's share counts only what lies in the atoms' spheres. Energies with no states are left out. Columns: total, O p, Ag d, Sb s, Sb p, Hg d.
-8.0: 0.02 0.01 0.00 0.01 0.00 0.00
-7.8: 0.05 0.02 0.00 0.01 0.00 0.00
-7.6: 0.05 0.02 0.00 0.01 0.00 0.00
-7.4: 0.10 0.04 0.00 0.02 0.01 0.01
-7.2: 0.19 0.05 0.00 0.02 0.01 0.06
-7.0: 0.28 0.04 0.00 0.01 0.01 0.15
-6.8: 0.25 0.10 0.00 0.01 0.04 0.04
-6.6: 0.40 0.14 0.00 0.01 0.06 0.10
-6.4: 0.54 0.14 0.00 0.01 0.05 0.21
-6.2: 0.48 0.13 0.00 0.01 0.05 0.19
-6.0: 0.51 0.15 0.00 0.01 0.05 0.18
-5.8: 0.69 0.19 0.00 0.01 0.06 0.27
-5.6: 0.72 0.20 0.00 0.01 0.06 0.29
-5.4: 0.73 0.19 0.00 0.01 0.05 0.30
-5.2: 0.77 0.19 0.00 0.00 0.05 0.32
-5.0: 0.64 0.20 0.00 0.01 0.05 0.21
-4.8: 0.57 0.21 0.00 0.01 0.05 0.13
-4.6: 0.57 0.23 0.00 0.01 0.05 0.10
-4.4: 0.53 0.22 0.01 0.00 0.04 0.08
-4.2: 0.42 0.19 0.01 0.00 0.03 0.04
-4.0: 0.34 0.17 0.01 0.00 0.02 0.03
-3.8: 0.38 0.19 0.01 0.00 0.02 0.02
-3.6: 0.42 0.22 0.02 0.00 0.02 0.02
-3.4: 0.51 0.28 0.02 0.00 0.02 0.02
-3.2: 0.56 0.31 0.02 0.00 0.02 0.02
-3.0: 0.53 0.30 0.03 0.00 0.01 0.01
-2.8: 0.72 0.40 0.08 0.00 0.01 0.01
-2.6: 1.03 0.58 0.12 0.00 0.02 0.01
-2.4: 1.08 0.62 0.13 0.00 0.01 0.02
-2.2: 1.06 0.60 0.15 0.00 0.01 0.02
-2.0: 1.08 0.63 0.15 0.00 0.01 0.02
-1.8: 1.14 0.69 0.14 0.00 0.01 0.02
-1.6: 1.13 0.73 0.09 0.00 0.01 0.02
-1.4: 1.04 0.72 0.05 0.00 0.00 0.02
-1.2: 0.72 0.51 0.03 0.00 0.00 0.02
-1.0: 0.57 0.40 0.02 0.00 0.00 0.01
-0.8: 0.50 0.27 0.08 0.00 0.00 0.00
-0.6: 0.49 0.22 0.17 0.00 0.00 0.00
-0.4: 0.14 0.06 0.04 0.00 0.00 0.00
-0.2: 0.14 0.05 0.02 0.00 0.00 0.00
0.0: 0.12 0.04 0.02 0.00 0.00 0.00
0.2: 0.01 0.00 0.00 0.00 0.00 0.00
1.8: 0.01 0.00 0.00 0.00 0.00 0.00
2.0: 0.03 0.01 0.00 0.01 0.00 0.00
2.2: 0.06 0.01 0.00 0.01 0.00 0.00
2.4: 0.11 0.02 0.00 0.01 0.00 0.00
2.6: 0.16 0.03 0.00 0.01 0.00 0.00
2.8: 0.06 0.02 0.00 0.01 0.00 0.00
3.0: 0.07 0.02 0.00 0.01 0.00 0.00
3.2: 0.15 0.04 0.00 0.02 0.00 0.00
3.4: 0.16 0.04 0.00 0.03 0.00 0.00
3.6: 0.10 0.03 0.00 0.02 0.00 0.00
3.8: 0.15 0.03 0.00 0.02 0.00 0.00
4.0: 0.18 0.04 0.00 0.02 0.00 0.00
4.2: 0.16 0.04 0.00 0.02 0.00 0.00
4.4: 0.19 0.05 0.00 0.03 0.01 0.00
4.6: 0.20 0.05 0.00 0.04 0.01 0.00
4.8: 0.18 0.05 0.00 0.04 0.01 0.00
5.0: 0.30 0.08 0.00 0.07 0.02 0.00
5.2: 0.36 0.10 0.00 0.08 0.02 0.00
5.4: 0.41 0.12 0.00 0.09 0.02 0.00
5.6: 0.31 0.08 0.00 0.06 0.01 0.00
5.8: 0.18 0.04 0.00 0.02 0.01 0.00
6.0: 0.17 0.02 0.00 0.01 0.00 0.00
6.2: 0.23 0.03 0.00 0.01 0.01 0.00
6.4: 0.17 0.02 0.00 0.00 0.00 0.00
6.6: 0.15 0.01 0.00 0.00 0.00 0.00
6.8: 0.07 0.01 0.00 0.00 0.00 0.00
7.0: 0.20 0.02 0.00 0.00 0.01 0.00
7.2: 0.19 0.02 0.00 0.00 0.01 0.00
7.4: 0.27 0.03 0.00 0.00 0.03 0.00
7.6: 0.40 0.05 0.00 0.00 0.06 0.00
7.8: 0.43 0.06 0.00 0.00 0.07 0.00
8.0: 0.43 0.06 0.00 0.00 0.08 0.00
8.2: 0.40 0.05 0.00 0.00 0.08 0.00
8.4: 0.34 0.04 0.00 0.00 0.07 0.00
8.6: 0.41 0.05 0.00 0.00 0.09 0.00
8.8: 0.37 0.05 0.00 0.00 0.07 0.00
9.0: 0.30 0.04 0.00 0.00 0.06 0.00
9.2: 0.31 0.04 0.00 0.00 0.07 0.00
9.4: 0.34 0.05 0.00 0.00 0.08 0.00
9.6: 0.33 0.05 0.00 0.00 0.08 0.00
9.8: 0.32 0.05 0.00 0.00 0.07 0.00
10.0: 0.34 0.06 0.00 0.00 0.07 0.00
10.2: 0.24 0.04 0.00 0.00 0.04 0.00
10.4: 0.25 0.04 0.00 0.00 0.04 0.00
10.6: 0.24 0.04 0.00 0.00 0.04 0.00

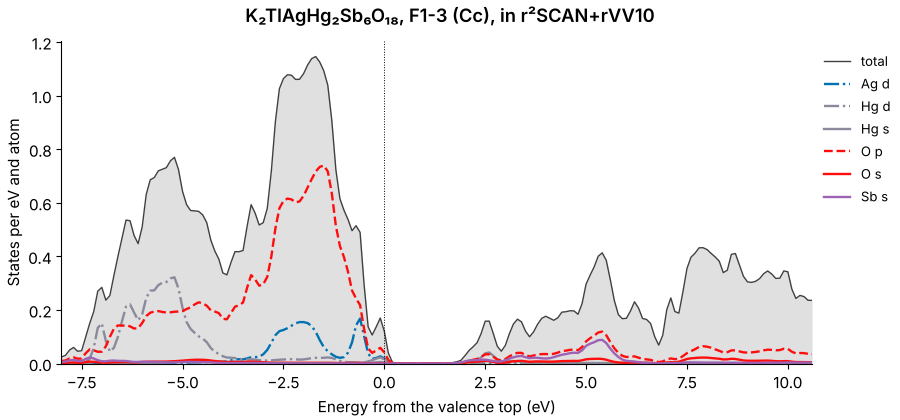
Density of states of F1-3, smeared by 0.1 eV. The gap on the k-mesh is 1.78 eV. The valence top has most weight on O p, and the conduction bottom on Sb s. No bands along a path were calculated for this cell of 60 atoms.

F1-338, an ordering of polymorph F1, has 60 atoms in the cell that was calculated.
Its relaxation, from the learned potential's structure, with the volume in Å³/atom, the pressure in GPa, the largest force in eV/Å and the energy in meV/atom above the last step's:
13.824 +3.90 1.733 +51.73
13.829 +3.56 1.710 +37.46
13.837 +3.31 1.318 +26.55
13.850 +2.97 1.026 +19.18
13.875 +2.49 0.752 +12.65
13.923 +1.84 0.711 +6.84
13.959 +1.27 0.557 +3.73
13.997 +0.72 0.417 +1.45
14.034 +0.44 0.308 -0.05
14.090 +0.33 0.664 -0.84
14.090 -0.22 0.259 -0.72
14.077 +0.02 0.115 -1.30
14.076 -0.15 0.096 -1.20
14.066 +0.09 0.334 -0.15
14.069 +0.15 0.117 -1.09
14.078 +0.01 0.110 -1.14
14.093 -0.19 0.140 -1.03
14.082 -0.09 0.067 -1.29
14.083 -0.23 0.149 -1.02
14.083 -0.03 0.469 0.00
The relaxation didn't finish. Its last structure:
P1; a 7.367, b 10.400, c 12.721, α 114.0, β 106.7, γ 90.2
K 0.600 0.712 0.179
K 0.869 0.565 0.332
K 0.750 0.867 0.496
K 0.480 0.263 0.668
Tl 0.458 0.645 0.896
Tl 0.974 0.171 0.696
Ag 0.785 0.883 0.012
Ag 0.245 0.891 0.013
Hg 0.177 0.374 0.422
Hg 0.068 0.142 0.115
Hg 0.293 0.482 0.299
Hg 0.945 0.985 0.877
Sb 0.930 0.543 0.834
Sb 0.097 0.711 0.169
Sb 0.765 0.375 0.999
Sb 0.267 0.377 0.000
Sb 0.600 0.208 0.167
Sb 0.759 0.376 0.501
Sb 0.432 0.045 0.337
Sb 0.933 0.044 0.337
Sb 0.263 0.878 0.504
Sb 0.434 0.044 0.835
Sb 0.099 0.709 0.667
Sb 0.591 0.705 0.664
O 0.017 0.309 0.000
O 0.026 0.698 0.002
O 0.278 0.563 0.142
O 0.750 0.440 0.871
O 0.146 0.434 0.867
O 0.884 0.567 0.129
O 0.516 0.448 0.003
O 0.520 0.050 0.002
O 0.258 0.185 0.874
O 0.780 0.314 0.131
O 0.385 0.314 0.130
O 0.648 0.185 0.868
O 0.683 0.978 0.339
O 0.677 0.361 0.333
O 0.957 0.243 0.465
O 0.420 0.102 0.203
O 0.816 0.104 0.206
O 0.549 0.234 0.466
O 0.178 0.112 0.328
O 0.173 0.724 0.335
O 0.917 0.854 0.202
O 0.437 0.987 0.467
O 0.048 0.983 0.465
O 0.313 0.853 0.205
O 0.348 0.633 0.673
O 0.339 0.031 0.669
O 0.603 0.895 0.796
O 0.085 0.770 0.538
O 0.470 0.765 0.535
O 0.221 0.898 0.800
O 0.850 0.788 0.677
O 0.842 0.390 0.668
O 0.587 0.520 0.536
O 0.104 0.652 0.798
O 0.720 0.654 0.800
O 0.970 0.523 0.536
K has 6 O at 2.56–2.97 Å; Tl has 4 or 6 O at 2.55–3.03 Å (uncounted ones from 3.10); Ag has 6 O at 2.47–2.75 Å; Hg has 3 or 6 O at 2.42–2.86 Å; Sb has 6 O at 1.94–2.03 Å.
By those neighbours, the K polyhedra share corners with one another and form isolated groups; the Tl polyhedra share corners with one another and form isolated groups; the Ag polyhedra share corners with one another and form chains; the Hg polyhedra share corners with one another and form isolated groups; the Sb polyhedra share corners with one another and form a three-dimensional network. All the bonds between cations and anions together form a three-dimensional network.

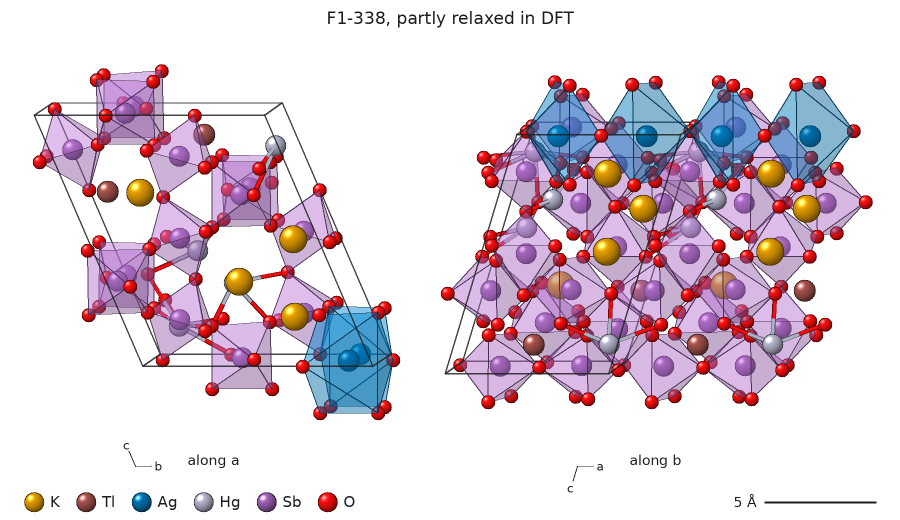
F1-338, partly relaxed in DFT, seen along a (left) and along b (right), with its conventional cell outlined. Polyhedra are drawn round Ag and Sb, and the bonds of K and Tl are left out.

Volume 14.08 Å³/atom. Energy +4.5 meV/atom above DFT's lowest, where the learned potential had +5.0 above its own lowest of these.
On the final k-mesh, 4×3×2, the largest force is 0.087 eV/Å.
The gap is 1.74 eV, and the smallest direct one 1.99 eV.
The valence top lies at k = (0.500, 0.333, 0.000) in the calculated cell's axes, and is, by the weights at the k-mesh's own edge, 45% O p, 22% Ag d, 19% Hg s, 5% Hg d and 4% Hg p. Its inverse masses along x, y and z are 0.57, 0.06 and 0.03 per electron mass.
The conduction bottom lies at k = (0.000, 0.000, 0.000) in the calculated cell's axes, and is, by the weights at the k-mesh's own edge, 46% Sb s, 27% O p and 14% O s. Its inverse masses along x, y and z are 1.77, 1.64 and 1.50 per electron mass.
The relaxation and the bands in r²SCAN+rVV10 took 20390 s on 16 CPU cores (AMD EPYC), not counting earlier runs of it.
In our DFT code, on that code's own k-mesh, r²SCAN without rVV10 gives a gap of 1.79 eV and the hybrid with 22.4% exact exchange 3.29 eV. That share is 1/ε∞, with ε∞ = 4.47 from r²SCAN's linear response for F1-1, since this one's own ε∞ wasn't calculated. Adding the shift gives 3.24 eV.
The density of states per eV and atom, smeared by 0.1 eV, against the energy in eV from the valence top. An orbital's share counts only what lies in the atoms' spheres. Energies with no states are left out. Columns: total, K d, Ag d, Sb s, Sb p, O p, Hg d.
-8.0: 0.03 0.00 0.00 0.01 0.00 0.01 0.00
-7.8: 0.06 0.00 0.00 0.01 0.01 0.02 0.00
-7.6: 0.04 0.00 0.00 0.01 0.00 0.02 0.00
-7.4: 0.14 0.00 0.00 0.02 0.01 0.05 0.02
-7.2: 0.29 0.00 0.00 0.02 0.01 0.05 0.14
-7.0: 0.21 0.00 0.00 0.01 0.02 0.05 0.08
-6.8: 0.31 0.00 0.00 0.01 0.05 0.13 0.05
-6.6: 0.47 0.00 0.00 0.01 0.06 0.14 0.16
-6.4: 0.56 0.00 0.00 0.01 0.05 0.14 0.23
-6.2: 0.50 0.00 0.00 0.01 0.05 0.14 0.20
-6.0: 0.62 0.00 0.00 0.01 0.05 0.17 0.26
-5.8: 0.70 0.00 0.00 0.01 0.05 0.18 0.30
-5.6: 0.78 0.00 0.00 0.01 0.06 0.20 0.32
-5.4: 0.75 0.00 0.00 0.00 0.05 0.19 0.32
-5.2: 0.68 0.00 0.00 0.01 0.05 0.19 0.25
-5.0: 0.59 0.00 0.00 0.01 0.05 0.21 0.14
-4.8: 0.57 0.00 0.00 0.01 0.05 0.22 0.11
-4.6: 0.53 0.00 0.01 0.00 0.05 0.22 0.08
-4.4: 0.44 0.00 0.01 0.00 0.04 0.20 0.05
-4.2: 0.39 0.00 0.01 0.00 0.03 0.19 0.03
-4.0: 0.33 0.00 0.01 0.00 0.02 0.16 0.02
-3.8: 0.45 0.00 0.02 0.00 0.02 0.23 0.02
-3.6: 0.46 0.00 0.02 0.00 0.02 0.25 0.01
-3.4: 0.52 0.00 0.02 0.00 0.02 0.29 0.01
-3.2: 0.54 0.00 0.03 0.00 0.02 0.30 0.01
-3.0: 0.57 0.00 0.05 0.00 0.01 0.31 0.01
-2.8: 0.84 0.00 0.10 0.00 0.01 0.46 0.01
-2.6: 1.07 0.00 0.15 0.00 0.02 0.59 0.02
-2.4: 1.12 0.00 0.17 0.00 0.01 0.62 0.02
-2.2: 1.09 0.00 0.14 0.00 0.01 0.64 0.02
-2.0: 1.09 0.00 0.11 0.00 0.01 0.67 0.02
-1.8: 1.09 0.00 0.11 0.00 0.01 0.69 0.02
-1.6: 1.06 0.00 0.08 0.00 0.01 0.71 0.02
-1.4: 0.93 0.00 0.04 0.00 0.00 0.65 0.02
-1.2: 0.68 0.00 0.02 0.00 0.00 0.49 0.01
-1.0: 0.51 0.00 0.03 0.00 0.00 0.34 0.00
-0.8: 0.48 0.00 0.13 0.00 0.00 0.23 0.00
-0.6: 0.40 0.00 0.11 0.00 0.00 0.18 0.00
-0.4: 0.11 0.00 0.01 0.00 0.00 0.05 0.00
-0.2: 0.08 0.00 0.02 0.00 0.00 0.03 0.00
0.0: 0.08 0.00 0.01 0.00 0.00 0.03 0.00
1.8: 0.02 0.00 0.00 0.00 0.00 0.00 0.00
2.0: 0.08 0.00 0.00 0.01 0.00 0.02 0.00
2.2: 0.14 0.00 0.00 0.01 0.00 0.03 0.00
2.4: 0.13 0.00 0.00 0.01 0.00 0.03 0.00
2.6: 0.06 0.00 0.00 0.01 0.00 0.02 0.00
2.8: 0.06 0.00 0.00 0.01 0.00 0.02 0.00
3.0: 0.11 0.00 0.00 0.03 0.00 0.03 0.00
3.2: 0.11 0.00 0.00 0.02 0.00 0.03 0.00
3.4: 0.15 0.00 0.00 0.02 0.00 0.03 0.00
3.6: 0.16 0.00 0.00 0.03 0.00 0.04 0.00
3.8: 0.14 0.00 0.00 0.03 0.00 0.04 0.00
4.0: 0.07 0.00 0.00 0.02 0.00 0.02 0.00
4.2: 0.15 0.00 0.00 0.03 0.01 0.04 0.00
4.4: 0.22 0.00 0.00 0.04 0.01 0.05 0.00
4.6: 0.23 0.00 0.00 0.04 0.01 0.05 0.00
4.8: 0.26 0.00 0.00 0.05 0.01 0.06 0.00
5.0: 0.32 0.00 0.00 0.07 0.02 0.09 0.00
5.2: 0.39 0.01 0.00 0.09 0.02 0.12 0.00
5.4: 0.35 0.01 0.00 0.08 0.02 0.11 0.00
5.6: 0.22 0.01 0.00 0.04 0.01 0.06 0.00
5.8: 0.22 0.01 0.00 0.02 0.01 0.04 0.00
6.0: 0.25 0.01 0.00 0.01 0.01 0.03 0.00
6.2: 0.18 0.01 0.00 0.01 0.00 0.02 0.00
6.4: 0.14 0.01 0.00 0.00 0.00 0.02 0.00
6.6: 0.12 0.01 0.00 0.00 0.00 0.01 0.00
6.8: 0.13 0.02 0.00 0.00 0.00 0.01 0.00
7.0: 0.15 0.02 0.00 0.00 0.01 0.01 0.00
7.2: 0.23 0.02 0.00 0.00 0.02 0.02 0.00
7.4: 0.25 0.02 0.00 0.00 0.03 0.03 0.00
7.6: 0.38 0.03 0.00 0.00 0.07 0.05 0.00
7.8: 0.47 0.04 0.00 0.00 0.08 0.07 0.00
8.0: 0.41 0.04 0.00 0.00 0.08 0.06 0.00
8.2: 0.36 0.03 0.00 0.00 0.08 0.05 0.00
8.4: 0.33 0.03 0.00 0.00 0.08 0.04 0.00
8.6: 0.33 0.03 0.00 0.00 0.07 0.04 0.00
8.8: 0.31 0.03 0.00 0.00 0.06 0.04 0.00
9.0: 0.34 0.04 0.00 0.00 0.07 0.05 0.00
9.2: 0.39 0.04 0.00 0.00 0.08 0.05 0.00
9.4: 0.39 0.05 0.00 0.00 0.08 0.05 0.00
9.6: 0.38 0.05 0.00 0.00 0.07 0.05 0.00
9.8: 0.33 0.04 0.00 0.00 0.06 0.05 0.00
10.0: 0.32 0.05 0.00 0.00 0.06 0.05 0.00
10.2: 0.27 0.05 0.00 0.00 0.04 0.04 0.00
10.4: 0.29 0.07 0.00 0.00 0.04 0.04 0.00

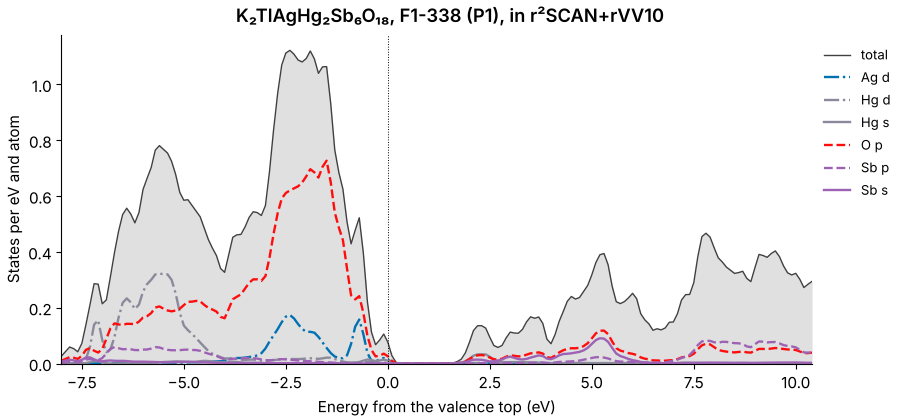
Density of states of F1-338, smeared by 0.1 eV. The gap on the k-mesh is 1.74 eV. The valence top has most weight on O p, and the conduction bottom on Sb s. No bands along a path were calculated for this cell of 60 atoms.

F1-817, an ordering of polymorph F1, has 60 atoms in the cell that was calculated.
Relaxed:
P1; a 7.348, b 10.432, c 12.712, α 65.8, β 73.3, γ 89.8
K 0.589 0.447 0.838
K 0.431 0.287 0.158
K 0.720 0.145 0.001
K 0.330 0.832 0.672
Tl 0.815 0.750 0.647
Tl 0.472 0.417 0.339
Ag 0.213 0.109 0.005
Ag 0.253 0.140 0.487
Hg 0.060 0.000 0.878
Hg 0.948 0.859 0.120
Hg 0.749 0.622 0.420
Hg 0.981 0.515 0.294
Sb 0.930 0.289 0.168
Sb 0.098 0.457 0.833
Sb 0.768 0.625 0.999
Sb 0.268 0.626 0.999
Sb 0.599 0.954 0.835
Sb 0.765 0.124 0.502
Sb 0.432 0.286 0.669
Sb 0.934 0.293 0.662
Sb 0.261 0.622 0.503
Sb 0.435 0.791 0.167
Sb 0.103 0.958 0.334
Sb 0.600 0.957 0.338
O 0.016 0.691 0.003
O 0.019 0.301 0.002
O 0.274 0.562 0.872
O 0.754 0.432 0.130
O 0.137 0.437 0.140
O 0.882 0.560 0.872
O 0.515 0.555 0.001
O 0.517 0.944 0.001
O 0.256 0.685 0.131
O 0.785 0.816 0.868
O 0.383 0.816 0.871
O 0.649 0.682 0.134
O 0.683 0.362 0.662
O 0.677 0.971 0.668
O 0.951 0.229 0.534
O 0.423 0.099 0.802
O 0.810 0.103 0.796
O 0.547 0.226 0.539
O 0.179 0.207 0.674
O 0.178 0.611 0.667
O 0.924 0.350 0.795
O 0.434 0.473 0.536
O 0.055 0.480 0.533
O 0.308 0.344 0.800
O 0.348 0.027 0.342
O 0.352 0.642 0.334
O 0.611 0.899 0.205
O 0.095 0.770 0.464
O 0.494 0.757 0.465
O 0.227 0.904 0.201
O 0.855 0.888 0.330
O 0.846 0.275 0.335
O 0.588 0.013 0.468
O 0.111 0.147 0.203
O 0.718 0.146 0.206
O 0.976 0.010 0.469
K has 6 O at 2.56–2.97 Å; Tl has 5 O at 2.48–3.06 Å (uncounted ones from 3.10); Ag has 6 O at 2.41–2.82 Å; Hg has 3 to 6 O at 2.41–2.89 Å (uncounted ones from 2.92); Sb has 6 O at 1.96–2.04 Å.
By those neighbours, the K polyhedra share corners with one another and form isolated groups; no two Tl share an anion; no two Ag share an anion; the Hg polyhedra share corners with one another and form isolated groups; the Sb polyhedra share corners with one another and form a three-dimensional network. All the bonds between cations and anions together form a three-dimensional network.
Volume 14.07 Å³/atom. Energy +8.6 meV/atom above DFT's lowest, where the learned potential had +8.5 above its own lowest of these.
On the final k-mesh, 4×3×2, the largest force is 0.033 eV/Å.
The gap is 1.70 eV, and the smallest direct one 1.85 eV.
The valence top lies at k = (0.500, 0.333, 0.500) in the calculated cell's axes, and is, by the weights at the k-mesh's own edge, 49% O p, 20% Hg s, 14% Ag d, 6% Hg d and 5% Hg p. Its inverse masses along x, y and z are 0.76, 0.07 and 0.01 per electron mass.
The conduction bottom lies at k = (0.000, 0.000, 0.000) in the calculated cell's axes, and is, by the weights at the k-mesh's own edge, 44% Sb s, 27% O p, 14% O s and 4% Hg s. Its inverse masses along x, y and z are 2.02, 1.70 and 1.58 per electron mass.
The relaxation and the bands in r²SCAN+rVV10 took 16640 s on 16 CPU cores (AMD EPYC), not counting earlier runs of it.
In our DFT code, on that code's own k-mesh, r²SCAN without rVV10 gives a gap of 1.77 eV and the hybrid with 22.4% exact exchange 3.26 eV. That share is 1/ε∞, with ε∞ = 4.47 from r²SCAN's linear response for F1-1, since this one's own ε∞ wasn't calculated. Adding the shift gives 3.19 eV.
